# Polymorphs under pressure: NaCr3Cl8O, polymorph F1

DFT here is VASP in r²SCAN+rVV10.

The nominal charges in NaCr3Cl8O are Na +1, Cr +3, Cl -1 and O -2.

## The polymorphs of NaCr3Cl8O under pressure

Pressure favours the denser polymorph, since its free energy rises at a rate equal to its volume. All are counted from F1, which has the lowest free energy at 300 K among those calculated in DFT, though it need not have the lowest static energy. To first order, one that lies ΔF above it and differs in volume by ΔV overtakes it at P = −ΔF/ΔV, where one GPa times one Å³ is 6.2415 meV. The static energy ΔE gives a second estimate, without vibrations or the orderings' entropy.

No new runs are needed for this. A static energy is that of the polymorph's lowest state, as it was relaxed for the ranking in r²SCAN+rVV10 without a U and with spins started parallel, with no spin–orbit coupling, and a volume is the mean over its states by their shares at 300 K. The free energies are those of the polymorphs' ranking, which adds the learned potential's harmonic vibrations and the orderings' entropy to DFT's energies. A relaxation settles a volume only roughly, so a ΔV within a chosen 0.5%, here 0.103 Å³/atom, is taken to leave the crossing unresolved.

| polymorph | volume (Å³/atom) | ΔV (Å³/atom) | ΔF at 300 K (meV/atom) | static ΔE (meV/atom) | crossing at 300 K (GPa) | static crossing (GPa) |
| --- | --- | --- | --- | --- | --- | --- |
| F1 | 20.665 | 0.000 | 0.00 | 0.00 | — | — |
| F2 | 20.651 | -0.014 | +3.71 | +4.41 | unresolved | unresolved |
| F3-3 | 20.523 | -0.142 | +4.95 | +4.82 | above 5.3 | above 5.3 |
| S34 | 20.901 | +0.236 | +5.23 | +8.09 | none | none |
| F3 | 20.760 | +0.095 | +5.24 | +5.26 | unresolved | unresolved |
| F3-1 | 20.681 | +0.016 | +5.39 | +5.26 | unresolved | unresolved |
| S22 | 20.591 | -0.074 | +5.87 | +6.05 | unresolved | unresolved |
| S29 | 20.695 | +0.030 | +6.97 | +7.01 | unresolved | unresolved |
| S54 | 20.855 | +0.190 | +8.74 | +9.84 | none | none |
| S39 | 20.663 | -0.002 | +8.76 | +8.29 | unresolved | unresolved |
| S83 | 20.541 | -0.124 | +11.58 | +11.33 | above 5.3 | above 5.3 |
| S431 | 23.167 | +2.502 | +34.54 | +34.19 | none | none |
| S588 | 21.399 | +0.734 | +39.98 | +38.30 | none | none |

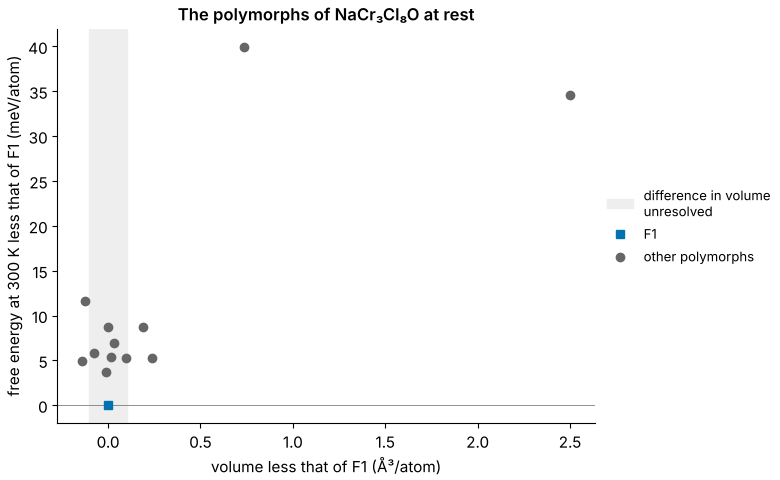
Each polymorph's free energy at 300 K against its static volume, both counted from those of F1. Pressure favours the points to the left.

First order neglects that two polymorphs may compress differently, so it holds only at a pressure that is small beside the bulk modulus. That of F1 is 26.3 GPa, and the order is followed to a fifth of it, 5.3 GPa. No polymorph that is more than 0.5% denser overtakes F1 at 300 K up to 5.3 GPa. Allowing for a volume that is up to 0.103 Å³/atom smaller than calculated, F2 and F3-3 might overtake F1 below 5.3 GPa.

### How far to trust it

The thermal terms are the learned potential's and harmonic, which is poor for a polymorph with soft modes, and nothing here measures their error. The volumes are static ones at rest, so thermal expansion is left out. Only polymorphs that were calculated in DFT are compared, so a denser one that is high at rest would be missed, and so would decomposition into other compounds. The first-order comparison has no U, whose effect on that order wasn't calculated.
